# Growing a film: the amorphous limit and substrates: BaTi4Ge8, polymorph S1

BaTi4Ge8 is treated as an alloy, with no charges.

Five copies of S1, of 104 atoms each, were melted in the learned potential at 2500 K, which is superheated and no melting point, and held there for 8 ps. Each liquid was relaxed as it stood, and also cooled from 1875 to 500 K at 43 K/ps and then relaxed.

To melt it, the crystal was expanded and heated in steps. The slowest element's mean square displacement in each step, as the median of the five, and then in each held liquid over its second half:
```
1200 K  0.30 Å²
1600 K  0.80 Å²
2000 K  5.13 Å²
2500 K  10.26 Å²
in the liquids: 15.8 6.6 16.1 11.8 9.9 Å²
```

Energies in meV/atom at 0 K. Strongest Bragg peak (S1 has 1.00; above 0.5 not counted as a glass).
```
melt  quench   E - E(S1)  V/V(S1)  Bragg peak
   1  at once     +136.4     1.06        0.14
   2  at once     +158.7     1.07        0.15
   3  at once     +153.0     1.07        0.13
   4  at once     +171.5     1.08        0.15
   5  at once     +147.6     1.06        0.16
   1  cooled      +132.2     1.07        0.11
   2  cooled      +111.3     1.06        0.13
   3  cooled      +106.9     1.06        0.13
   4  cooled      +123.4     1.06        0.12
   5  cooled      +117.2     1.06        0.14
at once: 5 glasses, lowest +136.4, mean +153.4, standard deviation 13.0
cooled: 5 glasses, lowest +106.9, mean +118.2, standard deviation 10.0
```

The samples are small and were cooled in picoseconds, so a real amorphous film would lie lower, and the limit is an upper bound. The standard deviation is between melts, and leaves out the error of the potential. Only lattices were compared, with nothing calculated of the interface or of reactions at it. Matches in large cells often arise by chance.

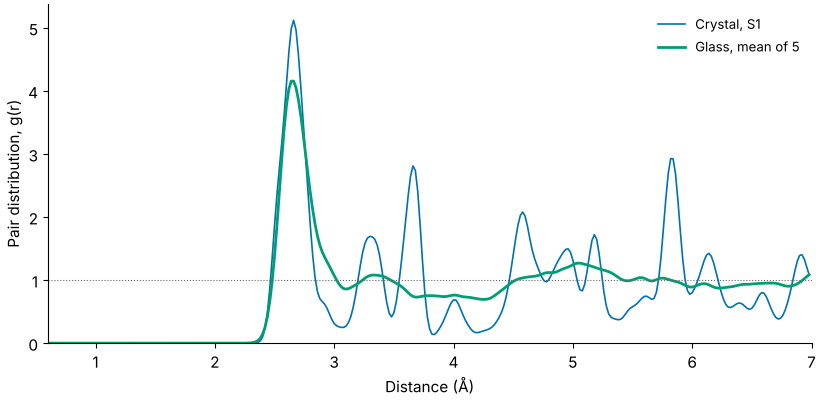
The pair distribution of all atoms in S1 and in the cooled glasses, broadened by 0.05 Å.

Each close polymorph's matches follow. Planes are indexed in the conventional cell on the first line, and a positive strain stretches the film.

```
S1: Amm2, a b c 7.243 3.673 36.081, angles 90.0 90.0 90.0, from DFT
substrates that match: 0 of 29
```

```
S2: Cm, a b c 35.774 3.690 10.920, angles 90.0 90.3 90.0, from DFT
substrate  face        film plane  cells, film:substrate  area (Å²)  film's strains (%)
BaF2       (1 1 1)     (1 0 0)                       2:5       82.3  +2.32 -0.18
Cu         (1 1 1)     (1 0 0)                      2:15       82.4  +2.34 -0.16
substrates that match: 2 of 29
```

```
S3: Imm2, a b c 3.682 7.317 35.685, angles 90.0 90.0 90.0, from DFT
substrates that match: 0 of 29
```

```
S4: Amm2, a b c 11.016 3.698 35.369, angles 90.0 90.0 90.0, from DFT
substrate  face        film plane  cells, film:substrate  area (Å²)  film's strains (%)
BaF2       (1 1 1)     (0 0 1)                       2:5       82.3  +2.10 -1.06
Cu         (1 1 1)     (0 0 1)                      2:15       82.4  +2.12 -1.03
LaAlO3     (0 1 -1 2)  (0 0 1)                       2:3       85.8  +2.97 +2.22
substrates that match: 3 of 29
```

```
S8: Cm, a b c 72.065 3.673 7.295, angles 90.0 94.7 90.0, from DFT
substrates that match: 0 of 29
```

Those substrates' conventional cells, in Å, as relaxed in r²SCAN+rVV10:
```
BaF2     Fm-3m     6.166 6.166 6.166
Cu       Fm-3m     3.561 3.561 3.561
LaAlO3   R-3c      5.351 5.351 13.075
```
